# Absorption with the atoms in motion: Sr2HSN, polymorph S4

The nominal charges in Sr2HSN are Sr +2, H +1, S -2 and N -3.

## Absorption with the atoms in motion, of Sr2HSN in polymorph S4

Structure: S4 (Pmn21), 10 atoms

Displacing a supercell's atoms lets light drive transitions that the static crystal forbids, by momentum or by symmetry, and it shifts and smears the allowed ones. So the independent-particle spectrum of the main supercell of 60 atoms, from the calculation of the gap against temperature, is compared at rest and as displaced for 300 K. Each is VASP's, in r²SCAN+rVV10 at the held density, on a 3×3×2 mesh of 9 distinct wave vectors, with Gaussians of 0.1 eV. It is used up to 6.32 eV, within which the empty bands cover every transition. The density comes from one wave vector and the mesh need not have the crystal's symmetry, so directions that should be alike can differ a little.

### At rest

The least gap on the mesh is 3.0870 eV. VASP printed these diagonal components:

```
  frequency dependent IMAGINARY DIELECTRIC FUNCTION (independent particle, no local field effects) density-density
     E(ev)      X         Y         Z
    2.500000    0.000000    0.000000    0.000000
    2.600000    0.000000    0.000000    0.000000
    2.700000    0.000000    0.000000    0.000000
    2.800000    0.000000    0.000000    0.000000
    2.900000    0.000009    0.000099    0.000003
    3.000000    0.000806    0.009721    0.000243
    3.100000    0.013684    0.179166    0.003304
    3.200000    0.115494    0.943929    0.012641
    3.300000    0.473797    1.736029    0.070301
    3.400000    0.840600    1.392856    0.276084
    3.500000    0.964873    1.357171    0.664045
    3.600000    1.166248    2.094143    1.219786
    3.700000    1.750192    1.858701    1.855681
    3.800000    2.205793    1.774181    2.836536
    3.900000    2.380638    2.764769    2.696254
    4.000000    3.035866    3.330651    2.202912
    4.100000    3.656363    2.842238    2.541752
    4.200000    2.859544    2.281249    2.150331
    4.300000    2.725164    2.653639    1.608618
    4.400000    3.866352    3.825629    2.058980
    4.500000    4.230251    3.389990    2.503127
    4.600000    4.401232    3.618181    2.874646
    4.700000    4.083385    4.046972    4.171564
    4.800000    4.485895    4.990275    4.569420
    4.900000    4.280029    5.292400    4.819991
    5.000000    3.899410    5.173986    5.423563
    5.100000    3.978768    5.148674    5.181168
    5.200000    4.520445    3.806531    4.643852
    5.300000    3.778223    3.343981    4.953770
    5.400000    3.760750    3.822709    5.073584
    5.500000    4.415601    3.791411    5.425619
    5.600000    4.146031    3.440049    5.082824
    5.700000    4.627848    3.271186    4.889051
    5.800000    4.932415    3.367209    4.929864
    5.900000    4.687988    3.320726    4.434737
    6.000000    4.038046    3.211145    3.899624
    6.100000    4.149422    3.743934    4.794480
    6.200000    4.871989    4.290132    5.690350
    6.300000    4.576574    4.531656    5.048230
```

### At 300 K, pattern 1, forward

The least gap on the mesh is 2.7914 eV. VASP printed these diagonal components:

```
  frequency dependent IMAGINARY DIELECTRIC FUNCTION (independent particle, no local field effects) density-density
     E(ev)      X         Y         Z
    2.500000    0.000000    0.000000    0.000000
    2.600000    0.000003    0.000012    0.000091
    2.700000    0.000255    0.000909    0.004356
    2.800000    0.005743    0.021839    0.036785
    2.900000    0.046317    0.149518    0.100234
    3.000000    0.179138    0.470668    0.206069
    3.100000    0.281958    0.754794    0.237542
    3.200000    0.517776    1.021696    0.382974
    3.300000    1.021458    1.561542    0.702086
    3.400000    1.027622    1.505510    1.066508
    3.500000    1.277131    1.648772    1.530062
    3.600000    1.786607    2.169845    1.841673
    3.700000    1.938697    2.197637    2.094480
    3.800000    2.062224    2.298667    1.978070
    3.900000    2.230201    2.331164    2.133478
    4.000000    2.538789    2.618203    2.268541
    4.100000    2.898134    2.695962    2.057337
    4.200000    3.258451    2.592105    1.978044
    4.300000    3.474349    2.863147    2.152851
    4.400000    3.833023    3.414751    2.710010
    4.500000    4.058688    3.485248    3.315250
    4.600000    4.008503    3.634131    3.543460
    4.700000    4.352413    4.018916    3.955376
    4.800000    4.371677    4.358665    4.320188
    4.900000    4.115108    4.439853    4.592991
    5.000000    4.204440    4.492186    4.714718
    5.100000    4.347356    4.293467    4.775055
    5.200000    4.200953    3.858495    5.017855
    5.300000    4.201248    3.937645    5.169319
    5.400000    4.168239    4.024907    5.355528
    5.500000    4.050249    3.774996    5.222806
    5.600000    4.211441    3.576616    4.771443
    5.700000    4.245991    3.608973    4.810066
    5.800000    4.449290    3.675489    4.975092
    5.900000    4.527774    3.726317    4.802318
    6.000000    4.490739    3.918215    4.610371
    6.100000    4.488234    4.179522    4.919386
    6.200000    4.580936    4.381828    5.107339
    6.300000    4.621446    4.353105    4.885412
```

### At 300 K, pattern 1, reversed

The least gap on the mesh is 3.0989 eV. VASP printed these diagonal components:

```
  frequency dependent IMAGINARY DIELECTRIC FUNCTION (independent particle, no local field effects) density-density
     E(ev)      X         Y         Z
    2.500000    0.000000    0.000000    0.000000
    2.600000    0.000000    0.000000    0.000000
    2.700000    0.000000    0.000000    0.000000
    2.800000    0.000000    0.000001    0.000000
    2.900000    0.000054    0.000203    0.000092
    3.000000    0.002427    0.012008    0.003635
    3.100000    0.026628    0.154363    0.021328
    3.200000    0.186331    0.777996    0.041417
    3.300000    0.567996    1.545272    0.130828
    3.400000    1.034524    1.698909    0.376821
    3.500000    1.252183    1.660928    0.814886
    3.600000    1.573539    1.960097    1.392563
    3.700000    2.232453    2.177921    1.915970
    3.800000    2.420791    2.376217    2.376269
    3.900000    2.504522    2.619529    2.498748
    4.000000    2.851849    3.102713    2.572353
    4.100000    3.112042    3.127437    2.509386
    4.200000    3.450615    3.100897    2.616264
    4.300000    3.714026    3.478999    2.835453
    4.400000    4.028852    3.537364    3.011327
    4.500000    4.022852    3.860066    3.302123
    4.600000    4.058543    4.237229    3.853854
    4.700000    4.053742    4.385998    4.318788
    4.800000    3.835158    4.677234    4.426758
    4.900000    3.678243    4.738370    4.454268
    5.000000    3.914365    4.634301    4.827197
    5.100000    4.164818    4.454197    5.073138
    5.200000    4.232275    4.191087    5.267849
    5.300000    4.323611    3.992555    5.357203
    5.400000    4.506129    3.963531    5.413601
    5.500000    4.671256    3.880466    5.414877
    5.600000    4.825173    3.825340    5.277702
    5.700000    4.852922    3.819407    5.070688
    5.800000    4.838558    3.611031    5.135700
    5.900000    4.784974    3.647736    5.176442
    6.000000    4.844927    3.989075    5.106535
    6.100000    4.771923    4.210288    5.338092
    6.200000    4.932540    4.499658    5.457376
    6.300000    4.792343    4.593900    5.291083
```

### At 300 K, pattern 2, forward

The least gap on the mesh is 2.9248 eV. VASP printed these diagonal components:

```
  frequency dependent IMAGINARY DIELECTRIC FUNCTION (independent particle, no local field effects) density-density
     E(ev)      X         Y         Z
    2.500000    0.000000    0.000000    0.000000
    2.600000    0.000000    0.000000    0.000000
    2.700000    0.000012    0.000015    0.000015
    2.800000    0.000775    0.000938    0.000980
    2.900000    0.008566    0.018231    0.013724
    3.000000    0.042374    0.191736    0.067973
    3.100000    0.218505    0.781361    0.181063
    3.200000    0.520590    1.277829    0.304652
    3.300000    0.731154    1.169894    0.541654
    3.400000    1.096544    1.379319    1.018960
    3.500000    1.597489    1.805458    1.415023
    3.600000    1.890489    2.109155    1.822007
    3.700000    1.930512    2.082595    2.095573
    3.800000    2.333883    2.333922    2.273027
    3.900000    2.731000    2.633030    2.435101
    4.000000    2.979363    2.625083    2.619180
    4.100000    3.070943    2.893291    2.692163
    4.200000    3.292940    3.153874    2.439424
    4.300000    3.712902    3.419483    2.577401
    4.400000    3.814487    3.688301    3.073187
    4.500000    3.886864    3.834272    3.522828
    4.600000    3.932162    3.755237    3.932408
    4.700000    4.152197    3.932148    4.271288
    4.800000    4.254810    4.320960    4.491182
    4.900000    4.298547    4.434177    4.569675
    5.000000    4.239658    4.390221    4.514744
    5.100000    4.131859    4.197181    4.608371
    5.200000    4.155399    3.962621    4.866288
    5.300000    4.366109    4.066142    4.934465
    5.400000    4.326597    3.852991    4.994830
    5.500000    4.334020    3.615306    5.086350
    5.600000    4.578203    3.715870    5.066205
    5.700000    4.533624    3.744449    4.897983
    5.800000    4.475789    3.645043    4.778116
    5.900000    4.322006    3.699934    4.881478
    6.000000    4.387808    3.850747    4.838531
    6.100000    4.657593    4.083564    4.902686
    6.200000    4.695763    4.246225    4.988928
    6.300000    4.721035    4.494038    5.025944
```

### At 300 K, pattern 2, reversed

The least gap on the mesh is 2.9696 eV. VASP printed these diagonal components:

```
  frequency dependent IMAGINARY DIELECTRIC FUNCTION (independent particle, no local field effects) density-density
     E(ev)      X         Y         Z
    2.500000    0.000000    0.000000    0.000000
    2.600000    0.000000    0.000000    0.000000
    2.700000    0.000000    0.000002    0.000000
    2.800000    0.000081    0.000558    0.000030
    2.900000    0.003617    0.026738    0.001240
    3.000000    0.039749    0.270773    0.011135
    3.100000    0.193284    0.879449    0.050494
    3.200000    0.521509    1.255170    0.157710
    3.300000    0.808089    1.479540    0.336790
    3.400000    1.016467    1.975471    0.647689
    3.500000    1.489847    2.047647    1.110781
    3.600000    1.746303    2.215250    1.704291
    3.700000    2.001037    2.157325    2.119403
    3.800000    2.272573    2.338026    2.274744
    3.900000    2.452584    2.369022    2.378225
    4.000000    2.636093    2.627516    2.301786
    4.100000    2.989628    2.944868    2.210773
    4.200000    3.497220    3.157201    2.319909
    4.300000    3.870958    3.298892    2.388805
    4.400000    3.832952    3.424107    2.568592
    4.500000    3.763704    3.683139    2.894428
    4.600000    3.920702    4.291468    3.327160
    4.700000    4.122808    4.630564    4.102447
    4.800000    4.102751    4.597218    4.605790
    4.900000    4.098450    4.726259    4.877237
    5.000000    4.172960    4.569647    4.940195
    5.100000    4.029724    4.028215    4.879362
    5.200000    4.076327    3.905888    5.264127
    5.300000    4.400268    3.954130    5.660011
    5.400000    4.490047    3.954521    5.496199
    5.500000    4.527452    3.918700    5.548000
    5.600000    4.651832    3.849692    5.418417
    5.700000    4.695385    3.690265    5.142584
    5.800000    4.561971    3.741317    5.072606
    5.900000    4.458745    3.852559    4.867301
    6.000000    4.590857    3.879806    4.943603
    6.100000    4.864216    4.163180    5.314706
    6.200000    5.024271    4.350293    5.435324
    6.300000    5.004561    4.375841    5.253048
```

### The onset and the weight

VASP's data file has the same curves more finely. Averaged over the three directions, over steps of 0.02 eV, and over each pair of arrangements, they are:

```
E (eV), at rest, pattern 1, pattern 2
2.64 0.0000 0.0001 0.0000
2.66 0.0000 0.0002 0.0000
2.68 0.0000 0.0005 0.0000
2.70 0.0000 0.0009 0.0000
2.72 0.0000 0.0017 0.0000
2.74 0.0000 0.0029 0.0000
2.76 0.0000 0.0047 0.0001
2.78 0.0000 0.0073 0.0003
2.80 0.0000 0.0108 0.0006
2.82 0.0000 0.0155 0.0012
2.84 0.0000 0.0215 0.0022
2.86 0.0000 0.0290 0.0040
2.88 0.0000 0.0383 0.0072
2.90 0.0000 0.0496 0.0122
2.92 0.0001 0.0632 0.0201
2.94 0.0003 0.0798 0.0319
2.96 0.0008 0.0994 0.0491
2.98 0.0017 0.1217 0.0729
3.00 0.0037 0.1456 0.1045
3.02 0.0074 0.1695 0.1449
3.04 0.0140 0.1916 0.1942
3.06 0.0247 0.2109 0.2518
3.08 0.0414 0.2283 0.3160
3.10 0.0660 0.2464 0.3841
3.12 0.1004 0.2695 0.4529
3.14 0.1463 0.3025 0.5189
3.16 0.2048 0.3492 0.5788
3.18 0.2759 0.4115 0.6302
3.20 0.3578 0.4887 0.6724
3.22 0.4468 0.5771 0.7068
3.24 0.5376 0.6708 0.7366
3.26 0.6237 0.7631 0.7667
3.28 0.6990 0.8478 0.8016
3.30 0.7589 0.9207 0.8452
3.32 0.8013 0.9800 0.8991
3.34 0.8266 1.0264 0.9628
3.36 0.8376 1.0625 1.0343
3.38 0.8391 1.0917 1.1106
3.40 0.8367 1.1184 1.1891
3.42 0.8371 1.1473 1.2676
3.44 0.8475 1.1832 1.3454
3.46 0.8747 1.2303 1.4225
3.48 0.9239 1.2908 1.4998
3.50 0.9967 1.3647 1.5777
3.52 1.0897 1.4486 1.6555
3.54 1.1953 1.5376 1.7311
3.56 1.3033 1.6261 1.8014
3.58 1.4042 1.7099 1.8630
3.60 1.4925 1.7869 1.9139
3.62 1.5677 1.8571 1.9538
3.64 1.6330 1.9218 1.9847
3.66 1.6938 1.9823 2.0106
3.68 1.7553 2.0394 2.0358
3.70 1.8221 2.0925 2.0648
3.72 1.8971 2.1402 2.1007
3.74 1.9820 2.1805 2.1443
3.76 2.0756 2.2121 2.1948
3.78 2.1743 2.2352 2.2493
3.80 2.2717 2.2519 2.3042
3.82 2.3612 2.2662 2.3558
3.84 2.4388 2.2831 2.4016
3.86 2.5041 2.3072 2.4403
3.88 2.5609 2.3416 2.4724
3.90 2.6139 2.3868 2.4997
3.92 2.6665 2.4410 2.5243
3.94 2.7188 2.5000 2.5487
3.96 2.7688 2.5590 2.5744
3.98 2.8145 2.6129 2.6020
4.00 2.8564 2.6580 2.6316
4.02 2.8971 2.6919 2.6628
4.04 2.9386 2.7142 2.6954
4.06 2.9784 2.7264 2.7294
4.08 3.0074 2.7314 2.7645
4.10 3.0109 2.7335 2.8003
4.12 2.9742 2.7373 2.8359
4.14 2.8891 2.7470 2.8709
4.16 2.7588 2.7658 2.9051
4.18 2.5983 2.7947 2.9398
4.20 2.4317 2.8332 2.9770
4.22 2.2867 2.8788 3.0183
4.24 2.1893 2.9285 3.0641
4.26 2.1597 2.9801 3.1132
4.28 2.2083 3.0325 3.1631
4.30 2.3330 3.0867 3.2112
4.32 2.5171 3.1446 3.2555
4.34 2.7323 3.2078 3.2955
4.36 2.9441 3.2768 3.3320
4.38 3.1217 3.3496 3.3664
4.40 3.2468 3.4223 3.4003
4.42 3.3179 3.4903 3.4352
4.44 3.3475 3.5499 3.4720
4.46 3.3557 3.5994 3.5112
4.48 3.3609 3.6396 3.5532
4.50 3.3754 3.6739 3.5977
4.52 3.4034 3.7069 3.6445
4.54 3.4446 3.7429 3.6936
4.56 3.4970 3.7849 3.7454
4.58 3.5595 3.8341 3.8007
4.60 3.6320 3.8895 3.8602
4.62 3.7141 3.9490 3.9242
4.64 3.8045 4.0099 3.9926
4.66 3.9004 4.0698 4.0636
4.68 3.9994 4.1271 4.1344
4.70 4.1009 4.1805 4.2014
4.72 4.2065 4.2287 4.2606
4.74 4.3190 4.2696 4.3093
4.76 4.4392 4.3011 4.3466
4.78 4.5631 4.3216 4.3741
4.80 4.6805 4.3311 4.3953
4.82 4.7768 4.3318 4.4144
4.84 4.8383 4.3280 4.4344
4.86 4.8578 4.3250 4.4566
4.88 4.8393 4.3271 4.4796
4.90 4.7974 4.3370 4.5003
4.92 4.7535 4.3551 4.5150
4.94 4.7286 4.3796 4.5203
4.96 4.7355 4.4080 4.5145
4.98 4.7743 4.4371 4.4974
5.00 4.8322 4.4643 4.4708
5.02 4.8875 4.4875 4.4377
5.04 4.9178 4.5051 4.4017
5.06 4.9080 4.5162 4.3665
5.08 4.8550 4.5203 4.3359
5.10 4.7685 4.5177 4.3131
5.12 4.6653 4.5093 4.3007
5.14 4.5622 4.4972 4.3005
5.16 4.4703 4.4835 4.3129
5.18 4.3920 4.4709 4.3375
5.20 4.3239 4.4617 4.3722
5.22 4.2600 4.4577 4.4141
5.24 4.1963 4.4596 4.4589
5.26 4.1328 4.4674 4.5018
5.28 4.0737 4.4803 4.5378
5.30 4.0267 4.4971 4.5627
5.32 4.0015 4.5161 4.5741
5.34 4.0068 4.5354 4.5720
5.36 4.0474 4.5526 4.5591
5.38 4.1214 4.5653 4.5398
5.40 4.2196 4.5715 4.5194
5.42 4.3266 4.5699 4.5025
5.44 4.4250 4.5606 4.4921
5.46 4.4993 4.5448 4.4897
5.48 4.5395 4.5246 4.4946
5.50 4.5420 4.5025 4.5052
5.52 4.5095 4.4805 4.5188
5.54 4.4495 4.4601 4.5325
5.56 4.3733 4.4421 4.5431
5.58 4.2939 4.4270 4.5483
5.60 4.2243 4.4148 4.5462
5.62 4.1760 4.4057 4.5366
5.64 4.1564 4.3998 4.5201
5.66 4.1679 4.3971 4.4988
5.68 4.2065 4.3977 4.4748
5.70 4.2630 4.4015 4.4509
5.72 4.3244 4.4084 4.4291
5.74 4.3773 4.4177 4.4109
5.76 4.4114 4.4283 4.3970
5.78 4.4215 4.4387 4.3868
5.80 4.4087 4.4473 4.3792
5.82 4.3776 4.4527 4.3728
5.84 4.3342 4.4540 4.3665
5.86 4.2819 4.4520 4.3597
5.88 4.2204 4.4480 4.3528
5.90 4.1469 4.4444 4.3472
5.92 4.0593 4.4439 4.3450
5.94 3.9602 4.4482 4.3487
5.96 3.8593 4.4581 4.3608
5.98 3.7728 4.4735 4.3829
6.00 3.7194 4.4936 4.4158
6.02 3.7152 4.5177 4.4586
6.04 3.7687 4.5455 4.5087
6.06 3.8797 4.5771 4.5624
6.08 4.0389 4.6125 4.6154
6.10 4.2300 4.6514 4.6639
6.12 4.4325 4.6924 4.7050
6.14 4.6239 4.7333 4.7375
6.16 4.7829 4.7714 4.7616
6.18 4.8934 4.8033 4.7785
6.20 4.9474 4.8258 4.7899
6.22 4.9474 4.8363 4.7978
6.24 4.9055 4.8333 4.8036
6.26 4.8404 4.8171 4.8082
6.28 4.7727 4.7900 4.8114
6.30 4.7206 4.7561 4.8122
```

Each is summed from zero, a row standing for 0.01 eV on either side, and the table gives the photon energy by which the area reaches each value. Areas are used since the mesh leaves spikes in the curve itself.

| Area under ε₂ from zero (eV) | Reached at rest by (eV) | At 300 K, pattern 1 (eV) | At 300 K, pattern 2 (eV) | Shift (meV) |
| --- | --- | --- | --- | --- |
| 0.01 | 3.159 | 2.982 | 3.035 | −150 ± 26 |
| 0.03 | 3.221 | 3.091 | 3.105 | −123 ± 7 |
| 0.1 | 3.327 | 3.255 | 3.226 | −87 ± 14 |
| 0.3 | 3.546 | 3.451 | 3.433 | −104 ± 9 |
| 1 | 3.904 | 3.829 | 3.805 | −87 ± 12 |
| 3 | 4.593 | 4.516 | 4.490 | −90 ± 13 |

The area in each window, in eV, shows how the motion changes the absorption there.

| Window (eV) | At rest | At 300 K |
| --- | --- | --- |
| 2.5 to 3.0 | 0.0001 | 0.0087 ± 0.0037 |
| 3.0 to 3.5 | 0.2486 | 0.3711 ± 0.0204 |
| 3.5 to 4.0 | 1.0146 | 1.0726 ± 0.0180 |
| 4.0 to 4.5 | 1.4144 | 1.5372 ± 0.0126 |
| 4.5 to 5.0 | 2.1294 | 2.0916 ± 0.0107 |
| 5.0 to 5.5 | 2.2063 | 2.2394 ± 0.0157 |
| 5.5 to 6.0 | 2.1181 | 2.2181 ± 0.0007 |

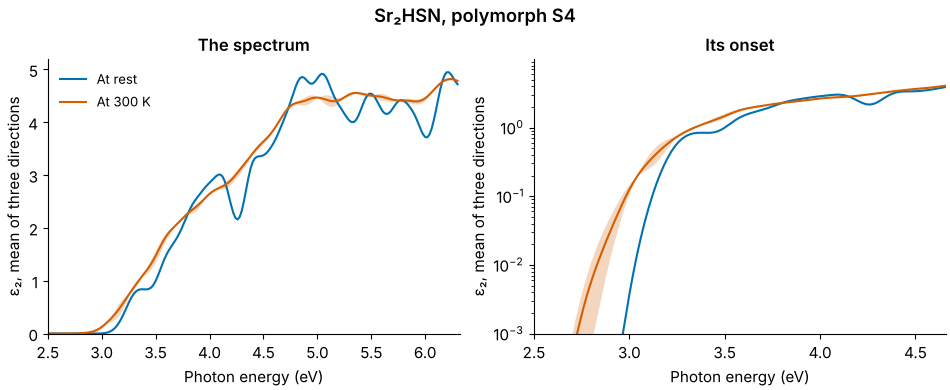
The imaginary part of the permittivity in a supercell of 60 atoms, at rest and displaced as at 300 K, on a linear and a logarithmic scale. The shading spans the two pairs of arrangements. Both curves have the same Gaussian smearing of 0.1 eV.

### Limits

The mesh's least gap at rest is 3.09 eV, against 2.88 eV at the wave vectors where the gap's shift is followed. A mesh this coarse can leave false peaks in either curve, and no finer one was tried.

The smallest areas can follow the smearing's tail and each arrangement's outermost levels, whose least gaps on the mesh are 2.79, 3.10, 2.92 and 2.97 eV. Those depend on the supercell's size, so these shifts aren't the gap's.

Electrons and holes don't interact, the gap is that of r²SCAN+rVV10, and spin–orbit coupling, thermal expansion and polar waves longer than the supercell are left out.

The bars are half the difference between two pairs of arrangements, and at least one in the last digit. They cover sampling alone, and two pairs can agree by chance.

The displacements are those of PET-MAD's harmonic phonons, and DFT's restoring work on them is 1.11 times the harmonic one.

### Wall time and hardware

VASP, r²SCAN+rVV10, self-consistent density and optical spectrum of a supercell of 60 atoms: a median of 5 min of wall time each (3 to 7 over 5 runs, to the nearest minute), on 60 virtual x86-64 CPUs of shared hosts, with one rank on each or on every other one
